# The vibrations of CaNi5Sn3

CaNi5Sn3 is treated as an alloy, with no charges. These are the harmonic vibrations of its low states, in a learned interatomic potential.

## S1, at 0.0 meV/atom

Harmonic phonons, in a supercell of 54 atoms: the mean frequency is 4.82 THz and the highest 8.42 THz.
At Γ, in THz: 0.00 0.00 0.00 2.19 2.19 2.48 2.48 2.59 2.78 2.79 2.79 2.87 2.87 3.04 3.05 3.51 3.60 3.67 3.67 4.13 4.13 4.45 4.45 4.68 4.68 4.79 4.96 4.96 5.00 5.02 5.02 5.36 5.36 5.70 5.70 5.74 5.84 5.84 5.95 6.05 6.15 6.44 6.47 6.47 6.97 6.97 7.00 7.00 7.32 7.32 7.87 7.87 8.09 8.14
At the few wave vectors tested for instability, no mode lies below 0.3i THz.
The zero-point energy is 29.9 meV/atom. The vibrational free energy is -24.5 meV/atom at 300 K and -335.0 at 900 K, with entropies of 4.12 and 7.34 k per atom.

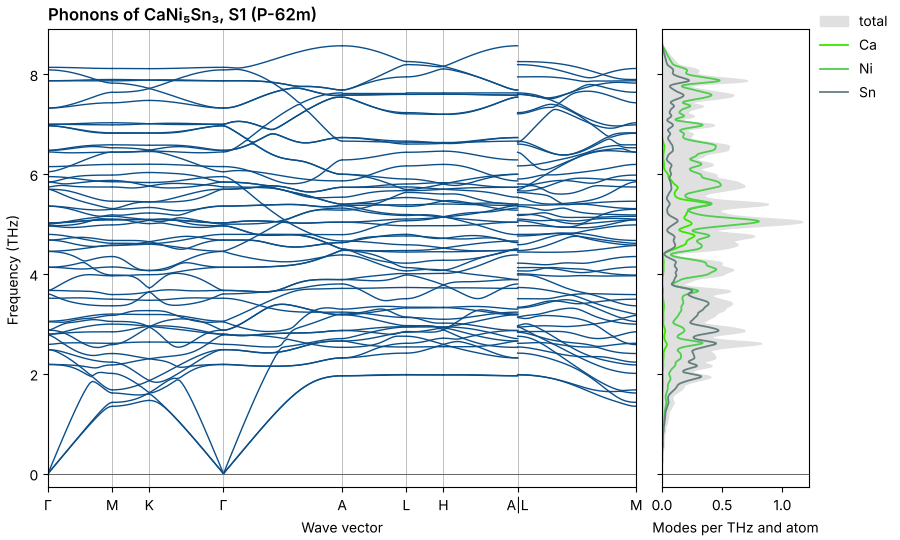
The phonon dispersion of S1, the lowest state, and its density of states by element, from finite displacements in a supercell of 288 atoms in the learned potential, with no splitting of longitudinal and transverse optical modes at Γ. No branch is imaginary. The top tenth of the frequency range, which ends near 8.6 THz, is 69% Ni and 31% Sn by kinetic energy, and the lowest 15% of the modes are 64% Sn and 32% Ni.

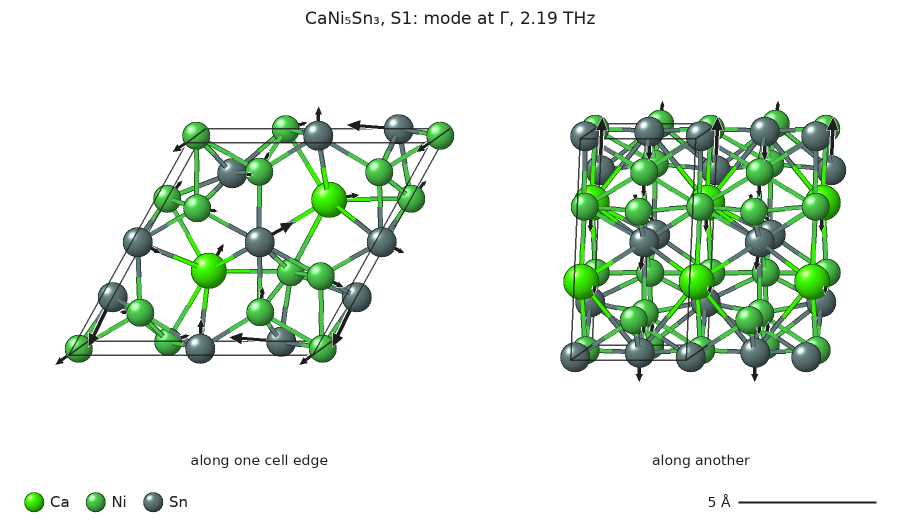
The lowest optical mode at Γ, in S1: 2.19 THz (73 cm⁻¹). By kinetic energy it is 88% Sn. The arrows give the atoms' displacements, much enlarged and seen along two edges of the cell. Those under 15% of the largest are left out.

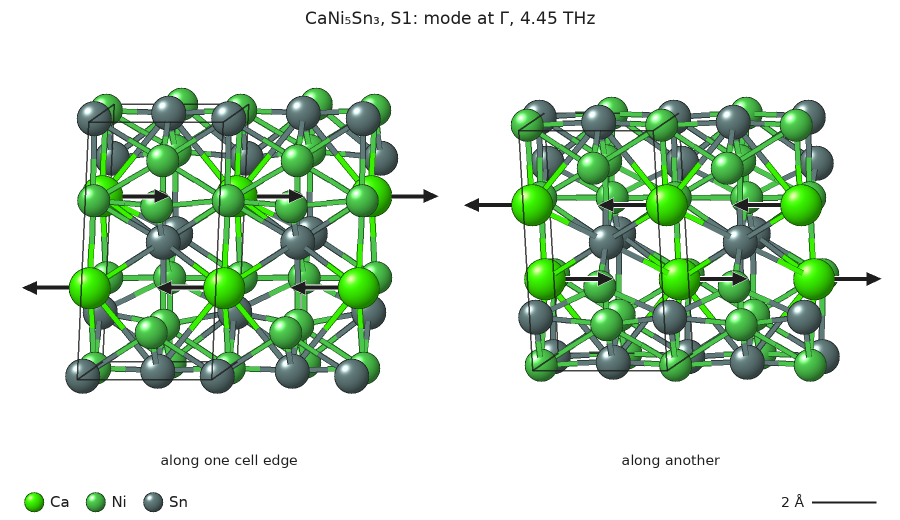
The mode at Γ in which Ca carries most of the motion, in S1: 4.45 THz (149 cm⁻¹). By kinetic energy it is 98% Ca. The arrows give the atoms' displacements, much enlarged and seen along two edges of the cell. Those under 15% of the largest are left out.

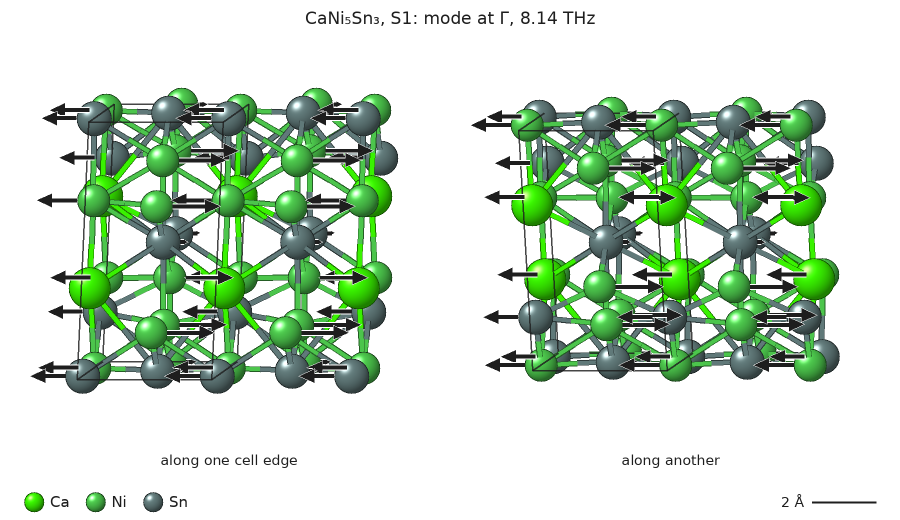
The highest mode at Γ, in S1: 8.14 THz (271 cm⁻¹). By kinetic energy it is 70% Ni and 30% Sn. The arrows give the atoms' displacements, much enlarged and seen along two edges of the cell. Those under 15% of the largest are left out.

## S2, at +12.7 meV/atom

Harmonic phonons, in a supercell of 36 atoms: the mean frequency is 4.88 THz and the highest 8.27 THz.
At Γ, in THz: 0.00 0.00 0.00 1.78 2.04 2.05 2.05 2.29 2.37 2.58 2.71 2.94 2.94 3.41 3.48 3.82 3.97 4.11 4.35 4.50 4.55 4.66 4.69 4.71 4.89 4.89 4.90 5.01 5.02 5.06 5.10 5.38 5.42 5.46 5.54 5.63 5.70 5.90 6.22 6.25 6.32 6.51 6.65 6.70 7.09 7.11 7.31 7.33 7.40 7.74 7.75 7.77 7.95 8.13
At the few wave vectors tested for instability, no mode lies below 0.3i THz.
The zero-point energy is 30.3 meV/atom. The vibrational free energy is -23.9 meV/atom at 300 K and -333.4 at 900 K, with entropies of 4.10 and 7.32 k per atom.

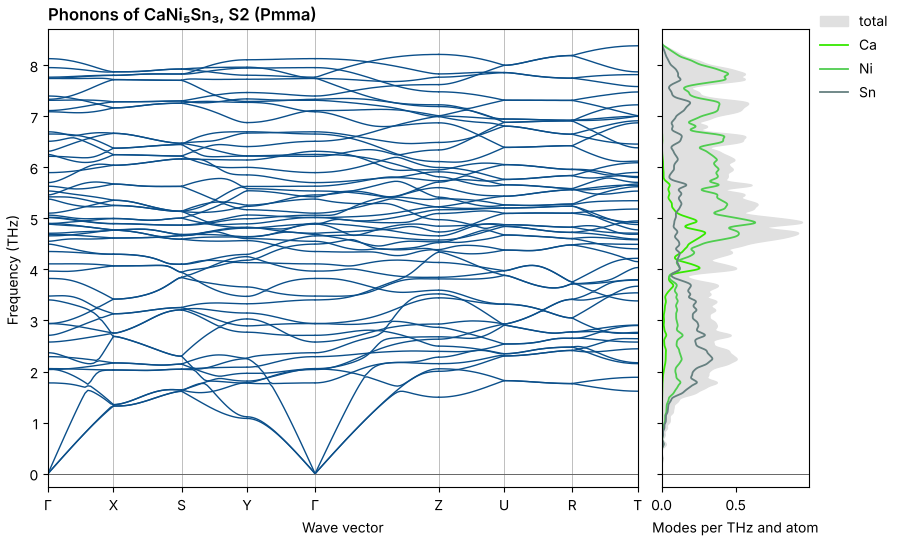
The phonon dispersion of S2, at +12.7 meV/atom, and its density of states by element, from finite displacements in a supercell of 288 atoms in the learned potential, with no splitting of longitudinal and transverse optical modes at Γ. No branch is imaginary. The top tenth of the frequency range, which ends near 8.4 THz, is 79% Ni and 21% Sn by kinetic energy, and the lowest 15% of the modes are 65% Sn and 31% Ni.

## S4, at +17.0 meV/atom

Harmonic phonons, in a supercell of 162 atoms: the mean frequency is 4.80 THz and the highest 8.49 THz.
At the few wave vectors tested for instability, no mode lies below 0.3i THz.
The zero-point energy is 29.8 meV/atom. The vibrational free energy is -24.9 meV/atom at 300 K and -336.0 at 900 K, with entropies of 4.13 and 7.35 k per atom.

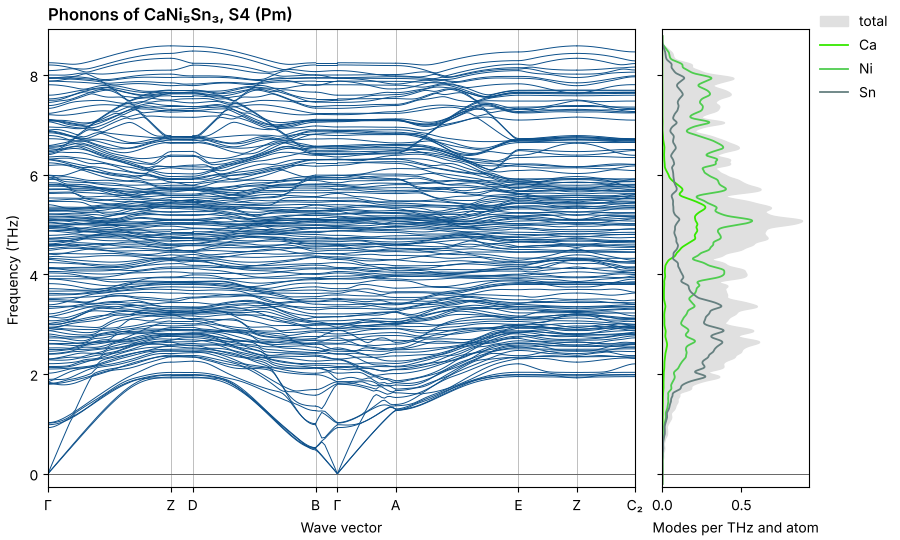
The phonon dispersion of S4, at +17.0 meV/atom, and its density of states by element, from finite displacements in a supercell of 864 atoms in the learned potential, with no splitting of longitudinal and transverse optical modes at Γ. No branch is imaginary. The top tenth of the frequency range, which ends near 8.6 THz, is 69% Ni and 30% Sn by kinetic energy, and the lowest 15% of the modes are 65% Sn and 31% Ni.
